# Isotope shifts of the vibrations: Sr5Ge2Cl2, polymorph S1

The nominal charges in Sr5Ge2Cl2 are Sr +2, Ge -4 and Cl -1.

The state of this polymorph that was run is S3.

The modes are from r²SCAN+rVV10, in our DFT code.

Changing an isotope changes the masses and leaves the force constants alone, so the shifts show which atoms each line belongs to. The dynamical matrix was built again from the force constants that were calculated for the vibrations at Γ, with each of the elements below in turn given another mass, and modes were paired by the overlap of their eigenvectors. A star marks a pair whose squared overlap is under 0.7, where the new mass mixes neighbouring modes and the shift means little. The masses are physical constants.

| Element | Usual mass (amu) | Substituted mass (amu) |
| --- | --- | --- |
| Cl | 35.450 | 36.966 |
| Ge | 72.630 | 75.921 |
| Sr | 87.620 | 85.909 |

| cm⁻¹ | Symmetry | Cl's share (%), and shift with ³⁷Cl (cm⁻¹) | Ge's share (%), and shift with ⁷⁶Ge (cm⁻¹) | Sr's share (%), and shift with ⁸⁶Sr (cm⁻¹) |
| --- | --- | --- | --- | --- |
| 32.9 | B2g | 3, -0.02 | 3, -0.02 | 94, 0.31 |
| 33.2 | B3u | 9, -0.06 | 31, -0.23 | 60, 0.20 |
| 33.9 | B3g | 2, -0.01 | 4, -0.03 | 94, 0.32 |
| 44.3 | B2u | 2, -0.01 | 25, -0.25 | 73, 0.32 |
| 49.8 | B3g | 8, -0.09 | 6, -0.07 | 85, 0.42 |
| 59.5 | B3u | 5, -0.06 | 12, -0.16 | 84, 0.49 |
| 60.5 | B1g | 4, -0.05 | 10, -0.14 | 86, 0.51 |
| 60.5 | B2g | 12, -0.16 | 4, -0.05 | 84, 0.50 |
| 60.7 | Au | 1, -0.01 | 8, -0.11 | 91, 0.55 |
| 60.8 | B1u | 2, -0.02 | 9, -0.12 | 90, 0.54 |
| 61.6 | Ag | 1, -0.01 | 5, -0.06 | 95, 0.58 |
| 65.4 | B2u | 2, -0.03 | 21, -0.31 | 77, 0.50 |
| 71.4 | Ag | 4, -0.06 | 3, -0.05 | 93, 0.66 |
| 72.4 | Au | 3, -0.04 | 16, -0.26 | 82, 0.58 |
| 72.5 | B1g | 4, -0.07 | 5, -0.09 | 91, 0.65 |
| 73.0 | B2g | 8, -0.13 | 10, -0.16 | 82, 0.59 |
| 75.0 | B3g | 41, -0.69 | 10, -0.18 | 49, 0.36 |
| 75.7 | B1g | 17, -0.27 | 10, -0.18 | 73, 0.55 |
| 77.2 | B3g | 16, -0.25 | 16, -0.28 | 69, 0.52 |
| 77.9 | Au | 2, -0.03 | 26, -0.46 | 72, 0.56 |
| 80.5 | B3u | 7, -0.13 | 6, -0.13 | 87, 0.69 |
| 80.8 | B2u | 0, 0.00 | 4, -0.08 | 96, 0.76 |
| 82.1 | B3g | 12, -0.19 | 26, -0.47 | 63, 0.51 |
| 83.3 | B2g | 14, -0.26 | 24, -0.47 | 61, 0.50 |
| 83.6 | B1u | 6, -0.11 | 2, -0.04 | 92, 0.76 |
| 83.6 | B3u | 6, -0.11 | 23, -0.44 | 72, 0.59 |
| 84.2 | B2u | 6, -0.11 | 8, -0.15 | 87, 0.72 |
| 85.9 | B3u | 26, -0.50 | 12, -0.22 | 62, 0.51 |
| 87.6 | Ag | 0, 0.00 | 13, -0.27 | 87, 0.75 |
| 91.4 | B1g | 3, -0.06 | 40, -0.83 | 57, 0.51 |
| 91.8 | B3g | 2, -0.04 | 45, -0.93 | 53, 0.48 |
| 92.4 | B3u | 29, -0.55 | 12, -0.23 | 60, 0.55 |
| 93.6 | B3g | 2, -0.05 | 8, -0.17 | 90, 0.83 |
| 93.9 | B2g | 2, -0.05 | 24, -0.50 | 74, 0.68 |
| 94.2 | Ag | 11, -0.23 | 14, -0.31 | 75, 0.70 |
| 94.9 | B1u | 5, -0.12 | 77, -1.64 | 18, 0.16 |
| 96.5 | B3u | 28, -0.51 | 23, -0.51 | 49, 0.48 |
| 99.8 | B2u | 69, -1.46 | 14, -0.32 | 17, 0.17 |
| 101.3 | B3g | 42, -0.86 | 1, -0.03 | 56, 0.57 |
| 102.0 | B2g | 2, -0.08 | 11, -0.26 | 86, 0.86 |
| 103.0 | Au | 2, -0.05 | 70, -1.58 | 28, 0.28 |
| 103.4 | B1u | 55, -1.23 | 8, -0.16 | 38, 0.37 |
| 104.7 | B1g | 14, -0.31 | 5, -0.12 | 81, 0.84 |
| 105.0 | B2g | 57, -1.20 | 8, -0.19 | 35, 0.38 |
| 105.7 | Au | 11, -0.26 | 3, -0.05 | 86, 0.90 |
| 107.3 | B2u | 4, -0.08 | 22, -0.57 | 74, 0.78 |
| 107.7 | Ag | 7, -0.17 | 20, -0.50 | 73, 0.77 |
| 109.3 | B1u | 17, -0.33 | 11, -0.27 | 72, 0.80 |
| 110.4 | B1g | 7, -0.17 | 25, -0.69 | 68, 0.72 |
| 112.1 | B3u | 6, -0.14 | 32, -0.78 | 61, 0.68 |
| 112.5 | B2u | 12, -0.25 | 26, -0.62 | 62, 0.69 |
| 115.2 | B1g | 67, -1.63 | 5, -0.15 | 28, 0.32 |
| 116.0 | Au | 5, -0.14 | 8, -0.23 | 87, 0.99 |
| 119.2 | B2g | 7, -0.17 | 36, -0.95 | 57, 0.66 |
| 120.4 | B3g | 4, -0.09 | 40, -1.03 | 57, 0.68 |
| 121.7 | B1u | 4, -0.11 | 15, -0.42 | 81, 0.97 |
| 122.6 | B3u | 6, -0.16 | 24, -0.65 | 70, 0.85 |
| 123.3 | Ag | 3, -0.10 | 65, -1.78 | 32, 0.39 |
| 124.5 | B1g | 11, -0.26 | 64, -1.65 | 25, 0.32 |
| 127.3 | B2u | 4, -0.12 | 57, -1.63 | 39, 0.48 |
| 128.0 | Au | 18, -0.78 | 24, -0.73 | 59, 0.70 |
| 129.1 | Ag | 48, -1.41 | 29, -0.85 | 23, 0.29 |
| 129.5 | B2g | 2, -0.06 | 52, -1.54 | 46, 0.58 |
| 129.7 | B1u | 27, -0.71 | 11, -0.35 | 62, 0.79 |
| 131.0 | B1g | 8, -0.21 | 36, -1.11 | 56, 0.72 |
| 131.4 | Au | 75, -1.72 | 3, -0.09 | 21, 0.32 |
| 131.7 | B2u | 13, -0.39 | 36, -1.02 | 51, 0.68 |
| 131.8 | B3g | 16, -0.57 | 11, -0.31 | 73, 0.94 |
| 133.5 | B3g | 8, -0.23 | 43, -1.32 | 49, 0.65 |
| 135.8 | B1u | 1, -0.01 | 8, -0.26 | 91, 1.22 |
| 136.2 | Ag | 32, -0.77 | 30, -0.71* | 38, 0.51 |
| 136.3 | B2g | 0, 0.00 | 36, -1.51 | 64, 0.77 |
| 137.7 | Ag | 10, -0.30 | 84, -2.73* | 5, 0.07 |
| 138.1 | B2g | 8, -0.24 | 59, -1.28 | 33, 0.57 |
| 140.7 | B3u | 76, -2.25 | 5, -0.16 | 19, 0.26 |
| 141.6 | B3g | 57, -1.59 | 14, -0.41 | 29, 0.41 |
| 145.8 | B2u | 36, -1.16 | 21, -0.70 | 43, 0.60 |
| 147.3 | B1g | 13, -0.42 | 50, -1.53 | 37, 0.54 |
| 148.8 | Ag | 33, -1.09 | 27, -0.79 | 40, 0.58 |
| 148.9 | B3u | 15, -0.52 | 44, -1.49 | 41, 0.60 |
| 151.2 | B1u | 5, -0.16 | 63, -2.04 | 32, 0.49 |
| 152.1 | Au | 23, -0.86 | 48, -1.62 | 28, 0.44 |
| 153.4 | B2g | 90, -2.86 | 6, -0.19 | 4, 0.06 |
| 153.8 | B3g | 19, -0.64 | 41, -1.34 | 40, 0.62 |
| 154.3 | B3u | 7, -0.23 | 20, -1.01 | 74, 1.02 |
| 155.2 | B1u | 36, -1.38 | 39, -1.44 | 25, 0.39 |
| 155.6 | B3u | 7, -0.20 | 33, -0.66 | 60, 1.04 |
| 157.2 | B2u | 8, -0.28 | 30, -0.95 | 62, 0.97 |
| 159.4 | B1g | 7, -0.27 | 41, -1.42 | 52, 0.83 |
| 160.7 | Au | 15, -0.55 | 68, -2.39 | 17, 0.28 |
| 162.9 | B3g | 33, -1.23 | 29, -0.98 | 38, 0.61 |
| 163.8 | B2u | 42, -1.29 | 9, -0.31 | 48, 0.82 |
| 164.8 | B1u | 55, -1.66 | 34, -1.05 | 12, 0.19 |
| 165.2 | B1g | 87, -2.92 | 1, -0.02 | 12, 0.21 |
| 169.4 | B3u | 64, -2.14 | 1, -0.03 | 35, 0.61 |
| 169.8 | Au | 56, -1.79 | 24, -0.79 | 21, 0.35 |
| 170.6 | Ag | 60, -2.02 | 8, -0.30 | 32, 0.55 |
| 170.9 | B3g | 37, -1.12 | 8, -0.27 | 54, 0.95 |
| 171.2 | B2g | 10, -0.38 | 20, -0.71 | 70, 1.19 |
| 173.5 | B1u | 78, -2.76 | 1, -0.03 | 21, 0.37 |
| 185.8 | B2u | 92, -3.54 | 4, -0.14 | 4, 0.08 |
| 189.3 | B2g | 84, -3.23 | 7, -0.27 | 9, 0.18 |
| 194.0 | Ag | 91, -3.65 | 1, -0.05 | 8, 0.15 |
| 194.2 | Au | 89, -3.57 | 2, -0.09 | 8, 0.16 |
| 201.1 | B1g | 58, -2.39 | 8, -0.32 | 34, 0.69 |

For a small change of mass, or a mode that the element dominates, and unless the mode mixes with a near one of its own symmetry, a shift is close to ω[√(1 − s(1 − m/m′)) − 1], where m and m′ are the two masses and s is the element's share of the kinetic energy. That is exact for a diatomic molecule, and for any mode to first order in the change of mass. For the mode at 194 cm⁻¹ (Ag) with ³⁷Cl that is 194.0 × [√(1 − 0.912 × 0.0410) − 1] = -3.66 cm⁻¹, against -3.65 from the whole matrix. The shifts are harmonic, and leave out the change of volume and the disorder of a mixture of isotopes.

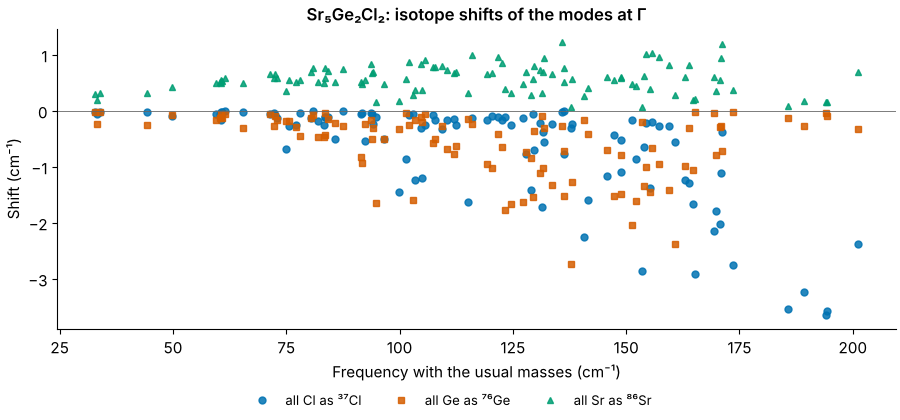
How far each real mode at Γ of polymorph S1 of Sr5Ge2Cl2 moves when all atoms of one element are given another isotope's mass.
